# Piezoelectricity, polarisation and second harmonics: Ba5Eu2Se4O16, polymorph S1

The nominal charges in Ba5Eu2Se4O16 are Ba +2, Eu +3, Se +4 and O -2.

## Strained cells

The point group 2 has no inversion centre, so a strain can polarise the crystal. The relaxed cell was strained in each of the six ways, in both senses, with the atoms held at their fractional places. Each cell gave its polarisation as a Berry phase, its stress and its forces, in r²SCAN+rVV10 with a Hubbard U of 3.59 eV on Eu in our DFT code, on a mesh of 4×4×3 k-points. Shears are engineering strains, and a positive stress is a tension. The phases are along the cell's three vectors, in cycles, and only their changes mean anything. For each cell our DFT code printed the axis, the mesh, and the electronic, ionic and total phases, and returned the stress in GPa, as xx, yy, zz, yz, xz and xy, and the forces in eV/Å:

```
strain xx +1%
b1 4×4×3 -0.00000000 244.00000000 244.00000000
b2 4×4×3 -0.21125176 248.98466879 248.77341703
b3 4×4×3 -0.00000000 244.00000000 244.00000000
stress 2.0056 0.7173 0.5032 0.0000 0.0503 0.0000
O1 0.00846 0.00827 0.00312
O2 0.00907 -0.00372 -0.00991
O3 -0.00907 -0.00372 0.00991
O4 -0.00846 0.00827 -0.00312
O5 0.00773 0.01422 -0.01933
O6 0.06784 0.00885 0.06190
O7 -0.05118 0.00956 -0.05613
O8 -0.00553 0.01864 0.02325
O9 -0.06784 0.00885 -0.06190
O10 -0.00773 0.01422 0.01933
O11 0.00553 0.01864 -0.02325
O12 0.05118 0.00956 0.05613
O13 -0.43098 0.04539 0.05716
O14 0.43098 0.04539 -0.05716
O15 -0.43075 0.03983 0.07319
O16 0.43075 0.03983 -0.07319
O17 -0.32730 -0.07156 -0.08133
O18 0.32730 -0.07156 0.08133
O19 -0.34025 -0.06666 -0.09229
O20 0.34025 -0.06666 0.09229
O21 -0.00059 0.05486 -0.01419
O22 -0.00379 -0.05995 0.00860
O23 0.00379 -0.05995 -0.00860
O24 0.00059 0.05486 0.01419
O25 0.00289 0.05213 -0.00456
O26 -0.01416 -0.05712 0.00789
O27 0.01416 -0.05712 -0.00789
O28 -0.00289 0.05213 0.00456
O29 -0.01556 0.03586 0.02918
O30 0.01791 -0.03402 -0.04151
O31 0.01556 0.03586 -0.02918
O32 -0.01791 -0.03402 0.04151
Se1 0.38750 -0.00312 0.02650
Se2 -0.33182 0.02517 0.18142
Se3 0.35383 0.01798 -0.16622
Se4 -0.36975 0.00717 -0.00752
Se5 0.33182 0.02517 -0.18142
Se6 -0.38750 -0.00312 -0.02650
Se7 0.36975 0.00717 0.00752
Se8 -0.35383 0.01798 0.16622
Ba1 -0.00787 -0.00481 -0.00544
Ba2 0.00787 -0.00481 0.00544
Ba3 0.01506 -0.00615 0.01346
Ba4 -0.01506 -0.00615 -0.01346
Ba5 -0.00798 -0.00658 -0.01035
Ba6 0.00798 -0.00658 0.01035
Ba7 0.00727 -0.01235 0.00109
Ba8 -0.00727 -0.01235 -0.00109
Ba9 -0.00236 -0.01574 -0.00674
Ba10 0.00236 -0.01574 0.00674
Eu1 0.00697 0.00514 -0.01077
Eu2 -0.00697 0.00514 0.01077
Eu3 -0.00122 -0.00125 -0.01170
Eu4 0.00122 -0.00125 0.01170

strain xx -1%
b1 4×4×3 0.00000000 244.00000000 244.00000000
b2 4×4×3 -0.21031410 248.98466879 248.77435469
b3 4×4×3 0.00000000 244.00000000 244.00000000
stress -2.2009 -0.7419 -0.5435 0.0000 -0.0566 0.0000
O1 -0.01019 -0.00784 -0.00440
O2 -0.00854 0.00197 0.01002
O3 0.00854 0.00197 -0.01002
O4 0.01019 -0.00784 0.00440
O5 -0.00610 -0.01450 0.02046
O6 -0.06812 -0.00732 -0.06362
O7 0.05281 -0.01124 0.06169
O8 0.00440 -0.01935 -0.02424
O9 0.06812 -0.00732 0.06362
O10 0.00610 -0.01450 -0.02046
O11 -0.00440 -0.01935 0.02424
O12 -0.05281 -0.01124 -0.06169
O13 0.47738 -0.05248 -0.06808
O14 -0.47738 -0.05248 0.06808
O15 0.47570 -0.04357 -0.08792
O16 -0.47570 -0.04357 0.08792
O17 0.35958 0.08191 0.08994
O18 -0.35958 0.08191 -0.08994
O19 0.37299 0.07484 0.10341
O20 -0.37299 0.07484 -0.10341
O21 0.00136 -0.05445 0.01369
O22 0.00461 0.06045 -0.00971
O23 -0.00461 0.06045 0.00971
O24 -0.00136 -0.05445 -0.01369
O25 -0.00130 -0.05156 0.00300
O26 0.01570 0.05627 -0.00724
O27 -0.01570 0.05627 0.00724
O28 0.00130 -0.05156 -0.00300
O29 0.01680 -0.04217 -0.03059
O30 -0.01840 0.04010 0.04738
O31 -0.01680 -0.04217 0.03059
O32 0.01840 0.04010 -0.04738
Se1 -0.42051 -0.00650 -0.03425
Se2 0.37339 -0.02271 -0.19938
Se3 -0.39589 -0.01055 0.17830
Se4 0.40238 -0.01854 0.01249
Se5 -0.37339 -0.02271 0.19938
Se6 0.42051 -0.00650 0.03425
Se7 -0.40238 -0.01854 -0.01249
Se8 0.39589 -0.01055 -0.17830
Ba1 0.00748 0.00559 0.00826
Ba2 -0.00748 0.00559 -0.00826
Ba3 -0.01807 0.00677 -0.01299
Ba4 0.01807 0.00677 0.01299
Ba5 0.00748 0.00688 0.00894
Ba6 -0.00748 0.00688 -0.00894
Ba7 -0.00672 0.01471 -0.00045
Ba8 0.00672 0.01471 0.00045
Ba9 0.00495 0.01649 0.00567
Ba10 -0.00495 0.01649 -0.00567
Eu1 -0.00526 -0.00502 0.00857
Eu2 0.00526 -0.00502 -0.00857
Eu3 0.00118 0.00183 0.01301
Eu4 -0.00118 0.00183 -0.01301

strain yy +1%
b1 4×4×3 -0.00000000 244.00000000 244.00000000
b2 4×4×3 -0.20989379 248.98466879 248.77477500
b3 4×4×3 0.00000000 244.00000000 244.00000000
stress 0.7084 2.1525 0.4759 0.0000 -0.0062 0.0000
O1 -0.01987 0.01967 -0.00499
O2 -0.01438 -0.00425 -0.01214
O3 0.01438 -0.00425 0.01214
O4 0.01987 0.01967 0.00499
O5 0.00111 -0.00814 -0.04199
O6 -0.00464 0.01728 0.03850
O7 0.01132 0.01502 -0.03100
O8 -0.00257 0.00007 0.03752
O9 0.00464 0.01728 -0.03850
O10 -0.00111 -0.00814 0.04199
O11 0.00257 0.00007 -0.03752
O12 -0.01132 0.01502 0.03100
O13 -0.03528 0.01925 -0.01358
O14 0.03528 0.01925 0.01358
O15 -0.02906 0.01534 -0.01459
O16 0.02906 0.01534 0.01459
O17 -0.07812 -0.02627 0.01527
O18 0.07812 -0.02627 -0.01527
O19 -0.07188 -0.02107 0.01357
O20 0.07188 -0.02107 -0.01357
O21 -0.00619 0.43048 0.01857
O22 0.03379 -0.38339 -0.02354
O23 -0.03379 -0.38339 0.02354
O24 0.00619 0.43048 -0.01857
O25 -0.00918 0.41254 0.00712
O26 0.03016 -0.39195 -0.03366
O27 -0.03016 -0.39195 0.03366
O28 0.00918 0.41254 -0.00712
O29 -0.00542 -0.00672 -0.00177
O30 0.00756 0.00527 -0.00630
O31 0.00542 -0.00672 0.00177
O32 -0.00756 0.00527 0.00630
Se1 0.09740 -0.35909 -0.06640
Se2 0.02134 0.35120 0.07048
Se3 -0.00344 0.36549 -0.05987
Se4 -0.11542 -0.37583 0.05181
Se5 -0.02134 0.35120 -0.07048
Se6 -0.09740 -0.35909 0.06640
Se7 0.11542 -0.37583 -0.05181
Se8 0.00344 0.36549 0.05987
Ba1 -0.01992 -0.00774 0.04322
Ba2 0.01992 -0.00774 -0.04322
Ba3 -0.01422 -0.01164 0.01809
Ba4 0.01422 -0.01164 -0.01809
Ba5 -0.00224 -0.02740 0.00153
Ba6 0.00224 -0.02740 -0.00153
Ba7 0.02336 -0.00599 -0.02201
Ba8 -0.02336 -0.00599 0.02201
Ba9 0.02674 -0.01114 0.00157
Ba10 -0.02674 -0.01114 -0.00157
Eu1 0.00238 0.01099 -0.00745
Eu2 -0.00238 0.01099 0.00745
Eu3 0.00343 -0.02196 -0.00592
Eu4 -0.00343 -0.02196 0.00592

strain yy -1%
b1 4×4×3 0.00000000 244.00000000 244.00000000
b2 4×4×3 -0.21163318 248.98466879 248.77303561
b3 4×4×3 0.00000000 244.00000000 244.00000000
stress -0.7512 -2.3672 -0.5101 0.0000 0.0016 0.0000
O1 0.02276 -0.02117 0.00485
O2 0.02010 0.00309 0.01468
O3 -0.02010 0.00309 -0.01468
O4 -0.02276 -0.02117 -0.00485
O5 0.00128 0.00963 0.04410
O6 0.01032 -0.01624 -0.03851
O7 -0.01480 -0.01688 0.03514
O8 0.00102 0.00048 -0.03919
O9 -0.01032 -0.01624 0.03851
O10 -0.00128 0.00963 -0.04410
O11 -0.00102 0.00048 0.03919
O12 0.01480 -0.01688 -0.03514
O13 0.03589 -0.02105 0.01746
O14 -0.03589 -0.02105 -0.01746
O15 0.02864 -0.01538 0.01658
O16 -0.02864 -0.01538 -0.01658
O17 0.07639 0.02661 -0.01885
O18 -0.07639 0.02661 0.01885
O19 0.06926 0.02045 -0.01683
O20 -0.06926 0.02045 0.01683
O21 0.00295 -0.47884 -0.01866
O22 -0.04057 0.42773 0.02254
O23 0.04057 0.42773 -0.02254
O24 -0.00295 -0.47884 0.01866
O25 0.00875 -0.45950 -0.00548
O26 -0.03549 0.43598 0.03563
O27 0.03549 0.43598 -0.03563
O28 -0.00875 -0.45950 0.00548
O29 0.00699 0.00734 0.00209
O30 -0.00769 -0.00623 0.00793
O31 -0.00699 0.00734 -0.00209
O32 0.00769 -0.00623 -0.00793
Se1 -0.09778 0.40229 0.07177
Se2 -0.02616 -0.39393 -0.07489
Se3 0.00880 -0.40622 0.05920
Se4 0.11855 0.42086 -0.05590
Se5 0.02616 -0.39393 0.07489
Se6 0.09778 0.40229 -0.07177
Se7 -0.11855 0.42086 0.05590
Se8 -0.00880 -0.40622 -0.05920
Ba1 0.02137 0.00807 -0.04506
Ba2 -0.02137 0.00807 0.04506
Ba3 0.01530 0.01214 -0.01888
Ba4 -0.01530 0.01214 0.01888
Ba5 0.00117 0.02833 -0.00358
Ba6 -0.00117 0.02833 0.00358
Ba7 -0.02467 0.00763 0.02480
Ba8 0.02467 0.00763 -0.02480
Ba9 -0.02795 0.01154 -0.00231
Ba10 0.02795 0.01154 0.00231
Eu1 0.00028 -0.01071 0.00453
Eu2 -0.00028 -0.01071 -0.00453
Eu3 -0.00370 0.02397 0.00641
Eu4 0.00370 0.02397 -0.00641

strain zz +1%
b1 4×4×3 -0.00000000 244.00000000 244.00000000
b2 4×4×3 -0.21108030 248.98466879 248.77358849
b3 4×4×3 0.00000000 244.00000000 244.00000000
stress 0.5040 0.4847 1.7268 0.0000 0.1103 0.0000
O1 0.02379 -0.00894 -0.00258
O2 0.01584 0.00291 0.00741
O3 -0.01584 0.00291 -0.00741
O4 -0.02379 -0.00894 0.00258
O5 -0.00776 -0.07028 -0.23354
O6 0.11905 0.06641 0.16324
O7 -0.10791 0.05350 -0.18117
O8 0.01620 -0.05856 0.24688
O9 -0.11905 0.06641 -0.16324
O10 0.00776 -0.07028 0.23354
O11 -0.01620 -0.05856 -0.24688
O12 0.10791 0.05350 0.18117
O13 -0.02843 0.00052 0.01134
O14 0.02843 0.00052 -0.01134
O15 -0.03097 -0.00109 0.02316
O16 0.03097 -0.00109 -0.02316
O17 -0.03806 -0.00044 0.01665
O18 0.03806 -0.00044 -0.01665
O19 -0.04186 -0.00610 0.01607
O20 0.04186 -0.00610 -0.01607
O21 -0.00480 0.03923 -0.01290
O22 -0.01970 -0.02653 0.02246
O23 0.01970 -0.02653 -0.02246
O24 0.00480 0.03923 0.01290
O25 0.00136 0.03980 -0.00711
O26 -0.02052 -0.02971 0.02212
O27 0.02052 -0.02971 -0.02212
O28 -0.00136 0.03980 0.00711
O29 0.00423 -0.02114 -0.00334
O30 0.00030 0.02213 0.00934
O31 -0.00423 -0.02114 0.00334
O32 -0.00030 0.02213 -0.00934
Se1 0.05202 0.02245 -0.37342
Se2 0.07136 -0.02020 0.35571
Se3 -0.07219 -0.01187 -0.36194
Se4 -0.04413 0.01717 0.37448
Se5 -0.07136 -0.02020 -0.35571
Se6 -0.05202 0.02245 0.37342
Se7 0.04413 0.01717 -0.37448
Se8 0.07219 -0.01187 0.36194
Ba1 -0.00294 0.00384 -0.06439
Ba2 0.00294 0.00384 0.06439
Ba3 0.00363 -0.00551 -0.06780
Ba4 -0.00363 -0.00551 0.06780
Ba5 -0.00292 -0.02518 -0.00517
Ba6 0.00292 -0.02518 0.00517
Ba7 0.00819 0.00090 -0.03428
Ba8 -0.00819 0.00090 0.03428
Ba9 0.00178 -0.00158 -0.02976
Ba10 -0.00178 -0.00158 0.02976
Eu1 -0.00771 -0.00652 -0.00391
Eu2 0.00771 -0.00652 0.00391
Eu3 0.00237 0.02480 0.00780
Eu4 -0.00237 0.02480 -0.00780

strain zz -1%
b1 4×4×3 -0.00000000 244.00000000 244.00000000
b2 4×4×3 -0.21047806 248.98466879 248.77419073
b3 4×4×3 -0.00000000 244.00000000 244.00000000
stress -0.5428 -0.5010 -1.8886 0.0000 -0.1235 0.0000
O1 -0.02834 0.00978 0.00213
O2 -0.01781 -0.00471 -0.00740
O3 0.01781 -0.00471 0.00740
O4 0.02834 0.00978 -0.00213
O5 0.01037 0.08314 0.25844
O6 -0.13221 -0.07250 -0.17198
O7 0.12269 -0.06102 0.19716
O8 -0.01914 0.06926 -0.27334
O9 0.13221 -0.07250 0.17198
O10 -0.01037 0.08314 -0.25844
O11 0.01914 0.06926 0.27334
O12 -0.12269 -0.06102 -0.19716
O13 0.02975 -0.00156 -0.01117
O14 -0.02975 -0.00156 0.01117
O15 0.03189 0.00143 -0.02526
O16 -0.03189 0.00143 0.02526
O17 0.03675 -0.00038 -0.01696
O18 -0.03675 -0.00038 0.01696
O19 0.04011 0.00523 -0.01624
O20 -0.04011 0.00523 0.01624
O21 0.00610 -0.03849 0.01215
O22 0.02195 0.02578 -0.02445
O23 -0.02195 0.02578 0.02445
O24 -0.00610 -0.03849 -0.01215
O25 0.00053 -0.03876 0.00608
O26 0.02262 0.02793 -0.02250
O27 -0.02262 0.02793 0.02250
O28 -0.00053 -0.03876 -0.00608
O29 -0.00352 0.02347 0.00465
O30 0.00037 -0.02486 -0.00812
O31 0.00352 0.02347 -0.00465
O32 -0.00037 -0.02486 0.00812
Se1 -0.04906 -0.03360 0.41531
Se2 -0.08236 0.02597 -0.38298
Se3 0.08561 0.02042 0.38871
Se4 0.04148 -0.02732 -0.41821
Se5 0.08236 0.02597 0.38298
Se6 0.04906 -0.03360 -0.41531
Se7 -0.04148 -0.02732 0.41821
Se8 -0.08561 0.02042 -0.38871
Ba1 0.00267 -0.00411 0.07129
Ba2 -0.00267 -0.00411 -0.07129
Ba3 -0.00450 0.00549 0.07397
Ba4 0.00450 0.00549 -0.07397
Ba5 0.00180 0.02741 0.00358
Ba6 -0.00180 0.02741 -0.00358
Ba7 -0.00721 0.00075 0.03752
Ba8 0.00721 0.00075 -0.03752
Ba9 -0.00026 0.00169 0.03076
Ba10 0.00026 0.00169 -0.03076
Eu1 0.01144 0.00869 0.00134
Eu2 -0.01144 0.00869 -0.00134
Eu3 -0.00253 -0.02910 -0.00846
Eu4 0.00253 -0.02910 0.00846

strain yz +2%
b1 4×4×3 -0.00282127 244.00000000 243.99717873
b2 4×4×3 -0.21082167 248.98466879 248.77384712
b3 4×4×3 -0.00147859 244.00000000 243.99852141
stress -0.0178 -0.0187 -0.0152 0.9799 -0.0025 0.0291
O1 -0.00772 0.00066 -0.02869
O2 0.00261 -0.01983 0.01124
O3 0.00218 0.01758 0.01079
O4 -0.00617 0.00087 -0.02767
O5 -0.01316 -0.13160 -0.13930
O6 0.05200 0.10999 0.14294
O7 0.03180 -0.10515 0.11615
O8 -0.00357 0.12911 -0.11825
O9 0.05300 -0.11194 0.14821
O10 -0.01473 0.13771 -0.14775
O11 -0.00213 -0.12343 -0.11203
O12 0.02976 0.10037 0.10817
O13 -0.03682 -0.02077 0.00425
O14 -0.03544 0.02020 -0.00068
O15 -0.02051 -0.01552 -0.00235
O16 -0.01864 0.01514 -0.00459
O17 -0.03029 0.02219 -0.00545
O18 -0.02580 -0.02516 -0.00029
O19 -0.03533 0.02718 -0.01074
O20 -0.03021 -0.02979 -0.00566
O21 0.02483 0.02389 0.09352
O22 0.01047 -0.08305 -0.07413
O23 0.00654 0.08380 -0.07441
O24 0.02457 -0.02395 0.10140
O25 0.02172 -0.00707 0.09153
O26 0.00586 -0.10087 -0.08074
O27 0.00226 0.10035 -0.08304
O28 0.02040 0.00552 0.09927
O29 -0.01101 0.00538 -0.02742
O30 0.00843 -0.00264 0.02938
O31 -0.01377 0.00275 -0.02802
O32 0.00925 -0.00546 0.02954
Se1 0.01347 -0.17461 0.04766
Se2 -0.04048 0.14188 -0.04108
Se3 -0.00110 -0.11426 -0.02108
Se4 0.00704 0.13406 0.02587
Se5 -0.03970 -0.13875 -0.03621
Se6 0.01153 0.16928 0.04348
Se7 0.00725 -0.14091 0.02920
Se8 -0.00210 0.12105 -0.02100
Ba1 0.00950 0.06869 0.01109
Ba2 0.00583 -0.07028 0.01184
Ba3 0.01439 -0.00406 0.00435
Ba4 0.01133 0.00486 -0.00421
Ba5 0.00409 0.00181 -0.04873
Ba6 0.00536 -0.00046 -0.04659
Ba7 -0.00475 -0.07938 0.00631
Ba8 -0.00539 0.08192 -0.00304
Ba9 -0.00102 -0.00900 -0.00409
Ba10 -0.00266 0.01194 -0.00285
Eu1 -0.01345 -0.00462 0.00175
Eu2 -0.01626 0.00624 0.00491
Eu3 0.01829 -0.00535 0.01380
Eu4 0.01847 0.00351 0.01347

strain yz -2%
b1 4×4×3 0.00282123 244.00000000 244.00282123
b2 4×4×3 -0.21082170 248.98466879 248.77384710
b3 4×4×3 0.00147863 244.00000000 244.00147863
stress -0.0178 -0.0187 -0.0152 -0.9798 -0.0025 -0.0291
O1 0.00617 0.00088 0.02767
O2 -0.00218 0.01759 -0.01079
O3 -0.00261 -0.01984 -0.01124
O4 0.00772 0.00065 0.02869
O5 0.01473 0.13771 0.14775
O6 -0.05300 -0.11194 -0.14821
O7 -0.02976 0.10037 -0.10817
O8 0.00213 -0.12343 0.11204
O9 -0.05200 0.10999 -0.14294
O10 0.01316 -0.13160 0.13930
O11 0.00357 0.12911 0.11825
O12 -0.03180 -0.10515 -0.11615
O13 0.03544 0.02020 0.00068
O14 0.03682 -0.02077 -0.00425
O15 0.01863 0.01514 0.00459
O16 0.02051 -0.01552 0.00235
O17 0.02580 -0.02516 0.00029
O18 0.03030 0.02219 0.00545
O19 0.03021 -0.02979 0.00566
O20 0.03533 0.02718 0.01074
O21 -0.02457 -0.02395 -0.10140
O22 -0.00654 0.08380 0.07441
O23 -0.01047 -0.08305 0.07413
O24 -0.02483 0.02389 -0.09352
O25 -0.02040 0.00552 -0.09927
O26 -0.00226 0.10035 0.08304
O27 -0.00586 -0.10087 0.08074
O28 -0.02172 -0.00706 -0.09153
O29 0.01375 0.00276 0.02801
O30 -0.00923 -0.00546 -0.02953
O31 0.01100 0.00538 0.02741
O32 -0.00842 -0.00264 -0.02937
Se1 -0.01153 0.16927 -0.04348
Se2 0.03970 -0.13875 0.03621
Se3 0.00211 0.12105 0.02100
Se4 -0.00725 -0.14091 -0.02920
Se5 0.04048 0.14188 0.04108
Se6 -0.01347 -0.17461 -0.04766
Se7 -0.00704 0.13406 -0.02587
Se8 0.00110 -0.11426 0.02108
Ba1 -0.00583 -0.07028 -0.01184
Ba2 -0.00950 0.06869 -0.01109
Ba3 -0.01133 0.00486 0.00421
Ba4 -0.01439 -0.00406 -0.00435
Ba5 -0.00536 -0.00046 0.04659
Ba6 -0.00409 0.00181 0.04873
Ba7 0.00539 0.08192 0.00305
Ba8 0.00475 -0.07938 -0.00631
Ba9 0.00266 0.01195 0.00286
Ba10 0.00102 -0.00900 0.00409
Eu1 0.01626 0.00624 -0.00491
Eu2 0.01345 -0.00462 -0.00175
Eu3 -0.01847 0.00351 -0.01346
Eu4 -0.01829 -0.00535 -0.01380

strain xz +2%
b1 4×4×3 -0.00000000 244.00000000 244.00000000
b2 4×4×3 -0.21346663 248.98466879 248.77120217
b3 4×4×3 0.00000000 244.00000000 244.00000000
stress 0.0732 -0.0213 0.2042 0.0000 1.0410 0.0000
O1 0.00354 -0.00462 0.03974
O2 -0.00214 -0.00396 0.03271
O3 0.00214 -0.00396 -0.03271
O4 -0.00354 -0.00462 -0.03974
O5 -0.06239 0.00383 -0.01981
O6 0.19226 0.04810 0.23684
O7 -0.18250 0.04293 -0.23284
O8 0.06524 0.00023 0.03697
O9 -0.19226 0.04810 -0.23684
O10 0.06239 0.00383 0.01981
O11 -0.06524 0.00023 -0.03697
O12 0.18250 0.04293 0.23284
O13 0.12998 -0.02590 -0.06879
O14 -0.12998 -0.02590 0.06879
O15 0.16949 -0.02868 -0.07349
O16 -0.16949 -0.02868 0.07349
O17 -0.18136 -0.02196 -0.08920
O18 0.18136 -0.02196 0.08920
O19 -0.20792 -0.02473 -0.09887
O20 0.20792 -0.02473 0.09887
O21 -0.01622 0.02682 -0.00055
O22 0.03008 -0.00420 -0.03501
O23 -0.03008 -0.00420 0.03501
O24 0.01622 0.02682 0.00055
O25 0.00540 0.03475 0.00365
O26 0.03173 0.00244 -0.03768
O27 -0.03173 0.00244 0.03768
O28 -0.00540 0.03475 -0.00365
O29 0.03070 -0.00561 -0.00836
O30 -0.02439 0.00629 0.01860
O31 -0.03070 -0.00561 0.00836
O32 0.02439 0.00629 -0.01860
Se1 0.07444 -0.01791 0.13902
Se2 0.42371 -0.03739 0.13137
Se3 -0.38743 -0.02613 -0.14124
Se4 -0.03934 -0.01315 -0.11937
Se5 -0.42371 -0.03739 -0.13137
Se6 -0.07444 -0.01791 -0.13902
Se7 0.03934 -0.01315 0.11937
Se8 0.38743 -0.02613 0.14124
Ba1 -0.05293 0.01124 -0.02868
Ba2 0.05293 0.01124 0.02868
Ba3 0.01917 0.01121 -0.01420
Ba4 -0.01917 0.01121 0.01420
Ba5 -0.01456 0.03279 -0.00368
Ba6 0.01456 0.03279 0.00368
Ba7 0.00767 -0.00674 0.01470
Ba8 -0.00767 -0.00674 -0.01470
Ba9 -0.02933 -0.00431 0.00072
Ba10 0.02933 -0.00431 -0.00072
Eu1 -0.00957 -0.00834 -0.01381
Eu2 0.00957 -0.00834 0.01381
Eu3 -0.01067 0.01302 0.00153
Eu4 0.01067 0.01302 -0.00153

strain xz -2%
b1 4×4×3 0.00000000 244.00000000 244.00000000
b2 4×4×3 -0.20812976 248.98466879 248.77653904
b3 4×4×3 -0.00000000 244.00000000 244.00000000
stress -0.1407 -0.0054 -0.2634 0.0000 -1.0545 0.0000
O1 -0.01188 0.00566 -0.04128
O2 -0.00485 0.00260 -0.03387
O3 0.00485 0.00260 0.03387
O4 0.01188 0.00566 0.04128
O5 0.06784 -0.00378 0.02233
O6 -0.20042 -0.05306 -0.25521
O7 0.19094 -0.04918 0.25401
O8 -0.06952 -0.00069 -0.03907
O9 0.20042 -0.05306 0.25521
O10 -0.06784 -0.00378 -0.02233
O11 0.06952 -0.00069 0.03907
O12 -0.19094 -0.04918 -0.25401
O13 -0.11852 0.02492 0.07133
O14 0.11852 0.02492 -0.07133
O15 -0.15493 0.02848 0.07156
O16 0.15493 0.02848 -0.07156
O17 0.18509 0.02324 0.09332
O18 -0.18509 0.02324 -0.09332
O19 0.21423 0.02596 0.10362
O20 -0.21423 0.02596 -0.10362
O21 0.02046 -0.02500 -0.00141
O22 -0.02469 0.00170 0.03304
O23 0.02469 0.00170 -0.03304
O24 -0.02046 -0.02500 0.00141
O25 -0.00145 -0.03229 -0.00748
O26 -0.02601 -0.00577 0.03797
O27 0.02601 -0.00577 -0.03797
O28 0.00145 -0.03229 0.00748
O29 -0.03013 0.00525 0.00778
O30 0.02443 -0.00645 -0.01703
O31 0.03013 0.00525 -0.00778
O32 -0.02443 -0.00645 0.01703
Se1 -0.07886 0.01681 -0.14030
Se2 -0.41965 0.04135 -0.15445
Se3 0.38773 0.03241 0.15724
Se4 0.04197 0.01185 0.11955
Se5 0.41965 0.04135 0.15445
Se6 0.07886 0.01681 0.14030
Se7 -0.04197 0.01185 -0.11955
Se8 -0.38773 0.03241 -0.15724
Ba1 0.05484 -0.01141 0.03579
Ba2 -0.05484 -0.01141 -0.03579
Ba3 -0.02199 -0.01201 0.01249
Ba4 0.02199 -0.01201 -0.01249
Ba5 0.01479 -0.03093 0.00313
Ba6 -0.01479 -0.03093 -0.00313
Ba7 -0.00811 0.00932 -0.01612
Ba8 0.00811 0.00932 0.01612
Ba9 0.03146 0.00447 0.00318
Ba10 -0.03146 0.00447 -0.00318
Eu1 0.01305 0.00966 0.01016
Eu2 -0.01305 0.00966 -0.01016
Eu3 0.01002 -0.01310 -0.00085
Eu4 -0.01002 -0.01310 0.00085

strain xy +2%
b1 4×4×3 -0.00250852 244.00000000 243.99749148
b2 4×4×3 -0.21075378 248.98466879 248.77391501
b3 4×4×3 -0.00159223 244.00000000 243.99840777
stress -0.0128 -0.0174 -0.0214 0.0292 -0.0026 1.2027
O1 0.00869 -0.00689 0.00535
O2 -0.00509 -0.00193 -0.00288
O3 -0.01054 0.00045 -0.00367
O4 0.00641 0.00718 0.00623
O5 0.02121 -0.01185 -0.01101
O6 0.04705 0.01692 0.04376
O7 0.02799 0.00200 0.03743
O8 0.03438 0.00759 -0.00583
O9 0.03815 -0.01224 0.04284
O10 0.01864 0.00827 -0.01017
O11 0.03622 -0.01206 -0.00695
O12 0.03553 -0.00236 0.03526
O13 0.12059 -0.09738 -0.03435
O14 0.11717 0.09393 -0.03442
O15 0.08780 -0.08509 -0.03088
O16 0.08621 0.08333 -0.02996
O17 -0.16122 -0.15684 -0.02625
O18 -0.16708 0.15957 -0.02709
O19 -0.14061 -0.14116 -0.03160
O20 -0.14278 0.14270 -0.03267
O21 0.09949 -0.00710 0.02269
O22 -0.13816 0.12784 -0.00218
O23 -0.13580 -0.12388 -0.00170
O24 0.09485 0.00709 0.02197
O25 0.09508 -0.03578 0.02755
O26 -0.12950 0.10103 0.00018
O27 -0.12723 -0.10025 -0.00122
O28 0.08945 0.03658 0.02685
O29 0.04167 0.00196 0.00040
O30 -0.03459 -0.00370 0.00560
O31 0.03859 -0.00007 0.00027
O32 -0.03484 0.00164 0.00361
Se1 0.04506 0.17010 0.00841
Se2 0.01275 0.09911 -0.03226
Se3 -0.00321 -0.05347 -0.00347
Se4 0.06982 -0.22277 0.00362
Se5 0.01564 -0.09928 -0.02737
Se6 0.04677 -0.17577 0.00664
Se7 0.06425 0.21630 0.00547
Se8 -0.00689 0.05821 -0.00479
Ba1 -0.01668 -0.02035 -0.00301
Ba2 -0.01389 0.02253 -0.00471
Ba3 -0.01985 -0.00789 0.00342
Ba4 -0.01620 0.00985 0.00207
Ba5 0.00106 0.00178 0.02883
Ba6 0.00184 -0.00263 0.03037
Ba7 -0.02515 0.04002 -0.00609
Ba8 -0.02477 -0.03693 -0.00812
Ba9 -0.03180 0.05174 0.00010
Ba10 -0.03128 -0.04996 0.00208
Eu1 0.00689 -0.00008 -0.00055
Eu2 0.00320 0.00060 0.00293
Eu3 0.00267 0.00500 0.00454
Eu4 0.00205 -0.00561 0.00476

strain xy -2%
b1 4×4×3 0.00250841 244.00000000 244.00250841
b2 4×4×3 -0.21075378 248.98466879 248.77391502
b3 4×4×3 0.00159230 244.00000000 244.00159230
stress -0.0127 -0.0174 -0.0214 -0.0292 -0.0026 -1.2027
O1 -0.00641 0.00714 -0.00623
O2 0.01055 0.00037 0.00368
O3 0.00508 -0.00185 0.00286
O4 -0.00869 -0.00685 -0.00535
O5 -0.01864 0.00827 0.01017
O6 -0.03815 -0.01224 -0.04283
O7 -0.03554 -0.00236 -0.03527
O8 -0.03622 -0.01206 0.00695
O9 -0.04705 0.01692 -0.04376
O10 -0.02121 -0.01185 0.01101
O11 -0.03438 0.00759 0.00583
O12 -0.02798 0.00200 -0.03743
O13 -0.11717 0.09393 0.03442
O14 -0.12059 -0.09738 0.03435
O15 -0.08621 0.08333 0.02996
O16 -0.08780 -0.08509 0.03089
O17 0.16708 0.15957 0.02709
O18 0.16122 -0.15684 0.02625
O19 0.14278 0.14270 0.03267
O20 0.14061 -0.14116 0.03160
O21 -0.09485 0.00709 -0.02197
O22 0.13580 -0.12388 0.00170
O23 0.13816 0.12784 0.00218
O24 -0.09949 -0.00710 -0.02269
O25 -0.08944 0.03658 -0.02685
O26 0.12723 -0.10025 0.00122
O27 0.12950 0.10103 -0.00018
O28 -0.09508 -0.03578 -0.02755
O29 -0.03851 -0.00002 -0.00029
O30 0.03477 0.00159 -0.00361
O31 -0.04160 0.00195 -0.00040
O32 0.03452 -0.00369 -0.00560
Se1 -0.04677 -0.17577 -0.00664
Se2 -0.01563 -0.09928 0.02737
Se3 0.00689 0.05821 0.00479
Se4 -0.06425 0.21630 -0.00546
Se5 -0.01275 0.09911 0.03226
Se6 -0.04506 0.17010 -0.00841
Se7 -0.06982 -0.22277 -0.00362
Se8 0.00321 -0.05347 0.00348
Ba1 0.01388 0.02253 0.00471
Ba2 0.01668 -0.02035 0.00302
Ba3 0.01620 0.00986 -0.00206
Ba4 0.01985 -0.00790 -0.00342
Ba5 -0.00184 -0.00263 -0.03037
Ba6 -0.00106 0.00178 -0.02883
Ba7 0.02477 -0.03694 0.00812
Ba8 0.02515 0.04003 0.00608
Ba9 0.03128 -0.04995 -0.00208
Ba10 0.03180 0.05174 -0.00009
Eu1 -0.00321 0.00059 -0.00292
Eu2 -0.00690 -0.00008 0.00056
Eu3 -0.00205 -0.00561 -0.00476
Eu4 -0.00267 0.00500 -0.00454
```

A change of one cycle is a polarisation of one electron's charge times that vector over the volume. For the strain xz the phases change by 0.00000, -0.00534, 0.00000 over 4%. Multiplying by the unstrained vectors, dividing by 945.52 Å³ and by the strain, and taking 1 e/Å² as 16.022 C/m² gives 0.000, -0.021, 0.000 C/m² along x, y and z. Here and below a 3×6 matrix has the polarisation along x, y and z as rows and the strains xx, yy, zz, yz, xz and xy as columns. With the atoms held, and averaged over the symmetry, the piezoelectric tensor e in C/m² is:

```
 0.000   0.000   0.000  -0.016   0.000  -0.014
-0.007   0.013  -0.005   0.000  -0.021   0.000
 0.000   0.000   0.000  -0.015   0.000  -0.016
```

Real atoms don't stay put. The strain's forces on them, Λ, shift them by Φ⁻¹Λ, where Φ is the force constants, and the Born charges turn those shifts into a polarisation. The shifts, in Å for a strain of 1, are the following for one atom of each site, along x, y and z:

| Site | xx | yy | zz | yz | xz | xy |
| --- | --- | --- | --- | --- | --- | --- |
| O1 | -0.85 0.13 0.48 | -1.31 0.07 -0.71 | 0.38 0.11 -0.26 | -0.15 -0.02 -0.78 | -0.07 -0.13 0.90 | -0.08 -0.10 -0.25 |
| O2 | -0.77 -0.13 0.13 | -1.32 -0.42 -0.10 | 0.56 0.86 0.09 | 0.06 -0.13 0.39 | 0.02 -0.16 0.59 | -0.15 -0.10 -0.33 |
| O5 | 0.22 1.19 0.27 | -1.20 1.38 0.15 | -2.98 -1.93 1.38 | -0.87 -0.50 -0.21 | 0.34 0.33 -0.26 | 0.51 -1.12 -0.22 |
| O6 | -0.86 -0.25 -0.41 | -3.25 -0.07 -0.34 | -0.57 1.51 -2.04 | -0.26 -1.13 0.47 | -0.89 -0.29 -0.04 | 0.92 -0.06 0.01 |
| O7 | 0.41 -0.10 0.34 | 2.34 -0.35 0.53 | 1.72 1.60 1.85 | -0.34 1.22 0.36 | 1.05 -0.05 -0.02 | 0.38 0.03 0.01 |
| O8 | -0.26 0.14 -0.07 | 1.04 1.86 -0.26 | 2.55 -1.18 -1.39 | -0.30 0.10 -0.11 | -0.17 -0.89 0.45 | 1.09 1.23 -0.26 |
| O13 | -1.78 0.77 -1.36 | -1.13 -0.21 -2.67 | -1.32 0.27 -3.82 | -0.19 -2.40 0.28 | -1.61 -0.50 -0.45 | 0.32 -0.39 -0.03 |
| O15 | -2.16 0.32 -1.95 | -1.75 -0.44 -3.52 | -0.76 0.85 -2.76 | -0.02 -2.21 -0.07 | -1.46 -0.39 -0.35 | 0.46 -0.05 0.48 |
| O17 | -0.61 0.30 -0.64 | -0.71 1.01 1.75 | -0.39 -0.36 0.20 | -0.37 0.19 -0.06 | -1.90 1.13 0.66 | -0.14 0.09 0.60 |
| O19 | -0.72 -0.25 -0.56 | -1.11 0.75 2.37 | -0.11 -2.06 0.20 | -0.37 0.30 -0.54 | -1.87 0.32 0.43 | -0.17 -0.13 0.23 |
| O21 | -1.44 -0.04 0.18 | -1.61 1.78 2.25 | -1.52 -1.05 2.48 | 0.91 0.66 0.55 | 0.15 0.04 -1.48 | 0.47 -1.19 0.00 |
| O22 | -1.05 -0.34 -0.26 | -0.82 -1.63 -0.99 | -1.36 0.41 -1.70 | 0.55 -2.10 -0.23 | -1.28 0.08 -1.05 | -1.08 0.07 -0.03 |
| O25 | -0.79 -0.01 1.73 | -1.26 1.65 1.94 | 0.52 -1.08 1.76 | 0.91 0.59 0.13 | 1.41 0.29 -0.18 | -0.01 -1.22 0.05 |
| O26 | -1.18 -0.13 -0.20 | -0.55 -1.56 -1.38 | -1.21 0.20 -1.43 | 0.39 -2.17 -0.38 | -1.05 0.21 -0.96 | -0.96 0.01 -0.05 |
| O29 | -0.18 1.67 0.71 | -0.05 0.57 -0.81 | -0.01 -0.12 -1.44 | -0.08 0.29 -0.02 | 0.10 -0.12 -0.17 | 0.14 -0.12 0.01 |
| O30 | 0.13 -1.46 -0.37 | 0.00 -1.16 0.83 | 0.10 0.77 0.62 | -0.07 -0.14 0.65 | -0.08 -0.21 0.27 | -0.20 0.09 0.36 |
| Se1 | 0.81 -0.15 -0.61 | 0.10 -0.04 -0.59 | 0.48 -1.03 -2.55 | -0.21 -0.76 -0.13 | -1.49 0.21 0.40 | -0.07 1.29 -0.17 |
| Se2 | 0.46 -0.19 0.99 | 1.27 -0.11 1.45 | 0.82 0.47 2.98 | 0.11 2.09 0.13 | 1.84 -0.04 0.46 | 0.23 -0.02 0.14 |
| Se3 | -0.24 0.08 -0.76 | -0.86 -0.05 -1.33 | -1.19 0.19 -3.16 | -0.12 -2.15 0.14 | -1.85 0.09 -0.42 | 0.14 -0.08 -0.01 |
| Se4 | -0.94 -0.17 0.21 | -0.36 0.12 0.64 | -0.59 -1.07 2.75 | -0.08 0.81 0.02 | 1.32 -0.11 -0.73 | 0.14 -1.29 -0.23 |
| Ba1 | 0.04 0.19 -0.80 | 0.14 -0.63 0.16 | -0.13 -0.01 -2.14 | -0.06 -0.76 -0.06 | -1.28 -0.16 -0.36 | -0.48 -0.26 -0.40 |
| Ba3 | 0.94 0.00 -0.42 | 0.18 -0.68 -0.15 | 0.22 0.24 -1.14 | -0.06 -1.24 0.17 | -0.25 -0.15 0.28 | -0.36 -0.05 0.10 |
| Ba5 | -0.12 -0.28 -0.10 | -0.06 0.06 -0.09 | -0.20 -1.38 -0.55 | 0.59 -0.07 -0.80 | -0.20 0.81 -0.10 | -0.51 0.00 0.33 |
| Ba7 | 0.27 -0.38 -0.35 | 0.03 -0.30 -1.79 | -0.18 0.85 -1.45 | 0.15 -1.52 0.18 | -0.84 -0.07 -0.07 | -0.26 0.73 -0.05 |
| Ba9 | 0.14 -0.78 -0.70 | 0.16 -0.77 -1.03 | -0.41 1.72 -0.28 | 0.03 -1.18 -0.26 | -1.21 -0.06 0.24 | -0.19 1.13 -0.09 |
| Eu1 | 0.05 -0.12 0.02 | -0.02 -0.38 0.19 | 0.10 0.83 -0.20 | -0.01 -0.02 0.24 | -0.03 -0.14 -0.06 | -0.14 -0.05 -0.15 |
| Eu3 | 0.04 -0.01 -0.08 | 0.10 -0.42 0.06 | -0.08 0.39 -0.04 | -0.11 0.02 -0.07 | -0.06 -0.04 0.01 | -0.02 -0.02 -0.05 |

They add this to e, in C/m²:

```
 0.000   0.000   0.000   0.041   0.000  -0.194
-0.203  -0.355   0.210   0.000   0.029   0.000
 0.000   0.000   0.000  -0.073   0.000  -0.063
```

So the whole tensor is:

```
 0.000   0.000   0.000   0.024   0.000  -0.207
-0.210  -0.341   0.205   0.000   0.008   0.000
 0.000   0.000   0.000  -0.087   0.000  -0.079
```

Its largest entry has a size of 0.34 ± 0.01 C/m². Worked out again, it changes by 0.002 with every frequency raised by 0.05%, as the tests moved the first frozen mode, with its noise added in quadrature.

The same shifts lower the elastic constants by ΛᵀΦ⁻¹Λ/V, from a mean of 205.7 GPa for C₁₁, C₂₂ and C₃₃ with the atoms held to 90.4. At zero field, in GPa, they are:

```
108.3   45.8   26.8    0.0    4.1    0.0
 45.8  103.4   21.4    0.0   -1.0    0.0
 26.8   21.4   59.7    0.0    3.8    0.0
  0.0    0.0    0.0   21.7    0.0    3.9
  4.1   -1.0    3.8    0.0   24.4    0.0
  0.0    0.0    0.0    3.9    0.0   38.2
```

The response to a stress is d = e C⁻¹, in pC/N:

```
 0.00   0.00   0.00   2.12   0.00  -5.64
-1.75  -3.68   5.57   0.00  -0.39   0.00
 0.00   0.00   0.00  -3.72   0.00  -1.69
```

Over all directions, the largest longitudinal coefficient, the charge on two faces for a force across them, is 4.0 ± 0.1 pC/N, along (-0.59, -0.81, 0.00). Worked out again, it changes by 0.03 with every frequency raised by 0.05%, as the tests moved the first frozen mode, with its noise added in quadrature. The strained cells' mesh, cutoff and step weren't tested, and aren't in these error bars. In Kelvin's form, which doubles the shear constants, the lowest eigenvalue of the elastic constants is 41.7 GPa.

The log of the vibrations tells of the spins and the U.

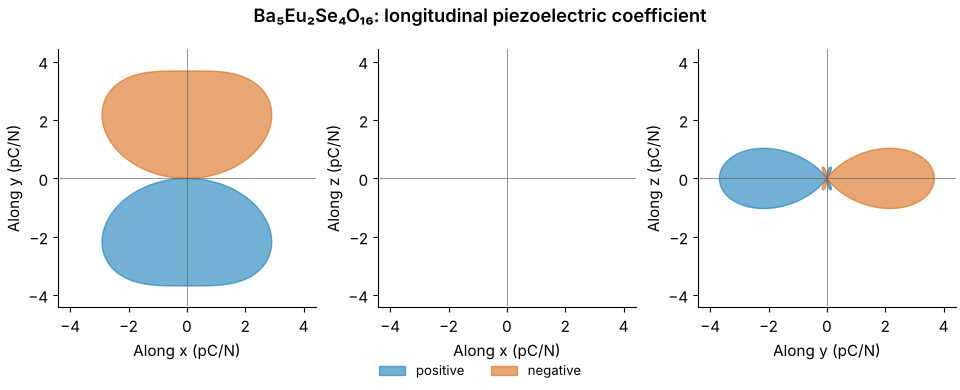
The longitudinal piezoelectric coefficient of polymorph S1 of Ba5Eu2Se4O16 in the three Cartesian planes. The distance from the centre is its size along that direction, and the colour its sign. A plane that looks empty has almost none.

## Polarisation

The point group 2 is polar. No atom is more than 0.52 Å from a centrosymmetric arrangement in the same cell. The Born charges times the shifts from it, over the volume, give a polarisation of about 3.6 µC/cm², along (0.00, -1.00, 0.00). That is a linear estimate, with no Berry phase along the path and no barrier, so it doesn't show that a field could reverse it.

## Second harmonics

The second-harmonic coefficients weren't calculated, since third-order perturbation theory was used only without spin.

The error bars are numerical, and rounded up. They leave out the functional's own error, which is usually the larger, and all effects of temperature.

```
Our DFT code, r²SCAN+rVV10+U with spin, the stress and forces of a strained cell: 54 atoms (P2_1 at rest), 4×4×3 k-points, 500 eV, 84 s (median of 12 runs) on one NVIDIA GB200 GPU
```

## Limits

All values are at 0 K, for a single domain.
